# Permittivity and Born charges: Be3V3Cu2IO12, polymorph S1

The nominal charges in Be3V3Cu2IO12 are Be +2, V +5, Cu +2, I -1 and O -2.

## The electrons' response

A steady field polarises the electrons while the nuclei stay where they are. Density-functional perturbation theory gives that response, local fields included, here in HSE06 in our DFT code, starting from a mesh of 3×3×2 k-points. The cell is the one that was relaxed for the vibrations, in r²SCAN+rVV10 with a Hubbard U of 3.54 eV on Cu, and the axes are its Cartesian ones. The gap in this run is 2.23 eV.

It printed the following, with the sites numbered from 0 in the order Be1, Be2, Be3, Be4, Be5, Be6, O1, O2, O3, O4, O5, O6, O7, O8, O9, O10, O11, O12, O13, O14, O15, O16, O17, O18, O19, O20, O21, O22, O23, O24, V1, V2, V3, V4, V5, V6, Cu1, Cu2, Cu3, Cu4, I1, I2.

```
  ε∞ (high-frequency dielectric tensor):
        3.903562    -0.000000     0.000000
        0.000000     3.726909    -0.000000
       -0.000000    -0.000000     3.903562
  Born effective charges Z* (e; rows j = field, columns β = displacement):
    site 0:
         2.60476   -0.26585    0.30828
        -0.18662    2.47906   -0.00567
        -0.26900   -0.22052    2.83273
    site 1:
         2.60476    0.26585    0.30828
         0.18662    2.47906    0.00567
        -0.26900    0.22052    2.83273
    site 2:
         2.27789   -0.00000   -0.57969
         0.00000    2.68706    0.00000
         0.47058    0.00000    1.60367
    site 3:
         2.83273   -0.22052    0.26900
        -0.00567    2.47906    0.18662
        -0.30828    0.26585    2.60476
    site 4:
         2.83273    0.22052    0.26900
         0.00567    2.47906   -0.18662
        -0.30828   -0.26585    2.60476
    site 5:
         1.60367   -0.00000   -0.47058
         0.00000    2.68706    0.00000
         0.57969    0.00000    2.27789
    site 6:
        -2.26697    1.45271   -0.41032
         1.42157   -2.33763    0.12493
        -0.90730    0.44701   -1.50553
    site 7:
        -2.26697   -1.45271   -0.41032
        -1.42157   -2.33763   -0.12493
        -0.90730   -0.44701   -1.50553
    site 8:
        -1.82074    1.18085    0.56245
         1.00884   -2.02187   -0.88277
         0.47624   -0.64294   -1.38600
    site 9:
        -1.82074   -1.18085    0.56245
        -1.00884   -2.02187    0.88277
         0.47624    0.64294   -1.38600
    site 10:
        -2.88566   -0.15940    1.14428
        -0.03629   -0.79458    0.04813
         1.34921    0.03435   -1.63391
    site 11:
        -2.88566    0.15940    1.14428
         0.03629   -0.79458   -0.04813
         1.34921   -0.03435   -1.63391
    site 12:
        -1.37974    0.15424   -0.83229
         0.05118   -0.96995   -0.55011
        -0.68390   -0.34675   -3.85244
    site 13:
        -1.37974   -0.15424   -0.83229
        -0.05118   -0.96995    0.55011
        -0.68390    0.34675   -3.85244
    site 14:
        -1.78515   -0.98963    0.84076
        -1.06174   -1.96500    0.81595
         1.19097    0.80762   -2.79461
    site 15:
        -1.78515    0.98963    0.84076
         1.06174   -1.96500   -0.81595
         1.19097   -0.80762   -2.79461
    site 16:
        -1.47067   -0.29694    0.22040
        -0.68899   -3.63924    0.26813
        -0.04516    0.24015   -1.05185
    site 17:
        -1.47067    0.29694    0.22040
         0.68899   -3.63924   -0.26813
        -0.04516   -0.24015   -1.05185
    site 18:
        -1.50553   -0.44701    0.90730
        -0.12493   -2.33763    1.42157
         0.41032    1.45271   -2.26697
    site 19:
        -1.50553    0.44701    0.90730
         0.12493   -2.33763   -1.42157
         0.41032   -1.45271   -2.26697
    site 20:
        -1.38600   -0.64294   -0.47624
        -0.88277   -2.02187   -1.00884
        -0.56245   -1.18085   -1.82074
    site 21:
        -1.38600    0.64294   -0.47624
         0.88277   -2.02187    1.00884
        -0.56245    1.18085   -1.82074
    site 22:
        -1.63391   -0.03435   -1.34921
        -0.04813   -0.79458   -0.03629
        -1.14428   -0.15940   -2.88566
    site 23:
        -1.63391    0.03435   -1.34921
         0.04813   -0.79458    0.03629
        -1.14428    0.15940   -2.88566
    site 24:
        -3.85243   -0.34675    0.68390
        -0.55011   -0.96995   -0.05118
         0.83229   -0.15424   -1.37974
    site 25:
        -3.85243    0.34675    0.68390
         0.55011   -0.96995    0.05118
         0.83229    0.15424   -1.37974
    site 26:
        -2.79461   -0.80761   -1.19097
        -0.81595   -1.96500   -1.06174
        -0.84076   -0.98963   -1.78515
    site 27:
        -2.79461    0.80761   -1.19097
         0.81595   -1.96500    1.06174
        -0.84076    0.98963   -1.78515
    site 28:
        -1.05185    0.24015    0.04516
         0.26813   -3.63925    0.68899
        -0.22040    0.29694   -1.47067
    site 29:
        -1.05185   -0.24015    0.04516
        -0.26813   -3.63925   -0.68899
        -0.22040   -0.29694   -1.47067
    site 30:
         4.32186   -0.50477   -0.20679
         0.20472    4.16462   -0.09364
        -0.03746    0.67185    3.80331
    site 31:
         4.32186    0.50477   -0.20679
        -0.20472    4.16462    0.09364
        -0.03746   -0.67185    3.80331
    site 32:
         4.64124    0.00000    0.22731
         0.00000    4.14254    0.00000
         0.55846    0.00000    3.49412
    site 33:
         3.80331    0.67185    0.03746
        -0.09364    4.16462   -0.20472
         0.20679    0.50477    4.32186
    site 34:
         3.80331   -0.67185    0.03746
         0.09364    4.16462    0.20472
         0.20679   -0.50477    4.32186
    site 35:
         3.49411   -0.00000   -0.55846
        -0.00000    4.14254    0.00000
        -0.22731    0.00000    4.64124
    site 36:
         2.18112   -0.26163   -0.30628
        -0.29966    1.85647   -0.42881
        -0.41018   -0.09030    2.40242
    site 37:
         2.18112    0.26163   -0.30628
         0.29966    1.85647    0.42881
        -0.41018    0.09030    2.40242
    site 38:
         2.40242    0.09030    0.41018
         0.42881    1.85647   -0.29966
         0.30628   -0.26163    2.18112
    site 39:
         2.40242   -0.09030    0.41018
        -0.42881    1.85647    0.29966
         0.30628    0.26163    2.18112
    site 40:
        -0.65728   -0.00000   -0.25609
        -0.00000   -0.37334   -0.00000
        -0.32341   -0.00000    0.01450
    site 41:
         0.01450    0.00000    0.32341
         0.00000   -0.37334   -0.00000
         0.25609   -0.00000   -0.65728
  Z* charge neutrality: 4.630e-5 e pre-enforcement
```

The principal values of the electronic permittivity ε∞ are 3.727, 3.904 and 3.904, with a mean of 3.845. Their square roots, 1.931, 1.976 and 1.976, are the refractive indices well below the gap and above the vibrations.

The log of the vibrations tells of the spins and the U.

With spin, this code has no perturbation theory for an electric field in r²SCAN, so that is in the hybrid HSE06, without a U, on the same structure and in the same spin order.

## Born charges

A Born charge Z*(αβ) is the dipole along α that appears for each Å that the atom moves along β, which is also the force along β in a field along α. The charges have to sum to zero over the cell. Our DFT code's raw ones missed that by 4.6e-05 e, which it took off itself. The printed tensors come to the following in e, for one atom of each site:

| Site | Atoms | Mean | Principal values of the symmetric part |
| --- | --- | --- | --- |
| Be1 | 4 | 2.639 | 2.30 2.72 2.90 |
| Be3 | 2 | 2.190 | 1.60 2.28 2.69 |
| O1 | 4 | -2.037 | -3.92 -1.44 -0.74 |
| O3 | 4 | -1.743 | -3.43 -1.04 -0.76 |
| O5 | 4 | -1.771 | -3.66 -0.87 -0.79 |
| O7 | 4 | -2.067 | -4.12 -1.29 -0.79 |
| O9 | 4 | -2.182 | -4.14 -1.59 -0.81 |
| O11 | 4 | -2.054 | -3.77 -1.37 -1.02 |
| V1 | 4 | 4.097 | 3.64 4.13 4.51 |
| V3 | 2 | 4.093 | 3.37 4.14 4.76 |
| Cu1 | 4 | 2.147 | 1.50 2.27 2.67 |
| I1 | 2 | -0.339 | -0.76 -0.37 0.12 |

The mean Born charges are +2.49 on Be (nominally +2), -1.98 on O (nominally -2), +4.10 on V (nominally +5), +2.15 on Cu (nominally +2) and -0.34 on I (nominally -1). A Born charge differs from the ion's own charge because electrons shift along the bonds as their lengths change. The nominal charges are only those assumed for the formula, and needn't be the ions' own.

## The lattice's part

In a slow field the ions move too, along the modes that were calculated for the vibrations at Γ. A mode with the mass-weighted eigenvector e has the dipole p(α) = Σ Z*(αβ) e(β)/√m, summed over the atoms, and adds 4π(e²/4πε₀) p(α) p(β)/(V ω²) to the permittivity, where e²/4πε₀ = 14.400 eV Å.

For the mode that adds most, at 682 cm⁻¹ (A), |p|² is 6.29147 e²/amu, ω² is 1.71133 eV/Å²/amu and V is 568.58 Å³. So it adds 4π × 14.400 × 6.29147/(568.58 × 1.71133) = 1.170 to the trace, or 0.390 to the mean. All the real modes that carry a dipole follow.

| cm⁻¹ | Symmetry | Dipole p (e/√amu) | Δε xx | yy | zz | yz | xz | xy | Mean |
| --- | --- | --- | --- | --- | --- | --- | --- | --- | --- |
| 65.2 | E | -0.0050 0.0000 -0.0077; 0.0077 0.0000 -0.0050 | 0.002 | 0.000 | 0.002 | 0.000 | 0.000 | 0.000 | 0.001 |
| 74.7 | E | 0.0105 0.0000 0.0255; -0.0255 0.0000 0.0105 | 0.012 | 0.000 | 0.012 | 0.000 | 0.000 | 0.000 | 0.008 |
| 83.5 | A | 0.0000 -0.0155 0.0000 | 0.000 | 0.003 | 0.000 | 0.000 | 0.000 | 0.000 | 0.001 |
| 91.5 | E | -0.0194 0.0000 0.0795; -0.0795 0.0000 -0.0194 | 0.069 | 0.000 | 0.069 | 0.000 | 0.000 | 0.000 | 0.046 |
| 93.0 | A | 0.0000 -0.0252 0.0000 | 0.000 | 0.006 | 0.000 | 0.000 | 0.000 | 0.000 | 0.002 |
| 114.2 | E | -0.0845 0.0000 0.0472; -0.0472 0.0000 -0.0845 | 0.062 | 0.000 | 0.062 | 0.000 | 0.000 | 0.000 | 0.041 |
| 120.7 | E | -0.1155 0.0000 0.1072; -0.1072 0.0000 -0.1155 | 0.147 | 0.000 | 0.147 | 0.000 | 0.000 | 0.000 | 0.098 |
| 130.4 | A | 0.0000 -0.2418 0.0000 | 0.000 | 0.298 | 0.000 | 0.000 | 0.000 | 0.000 | 0.099 |
| 133.3 | E | 0.0580 0.0000 -0.1146; -0.1146 0.0000 -0.0580 | 0.080 | 0.000 | 0.080 | 0.000 | 0.000 | 0.000 | 0.054 |
| 133.9 | A | 0.0000 0.2510 0.0000 | 0.000 | 0.304 | 0.000 | 0.000 | 0.000 | 0.000 | 0.101 |
| 154.8 | E | 0.0875 0.0000 0.1655; -0.1655 0.0000 0.0875 | 0.127 | 0.000 | 0.127 | 0.000 | 0.000 | 0.000 | 0.084 |
| 155.8 | A | 0.0000 -0.1169 0.0000 | 0.000 | 0.049 | 0.000 | 0.000 | 0.000 | 0.000 | 0.016 |
| 186.2 | E | -0.0642 0.0000 -0.1547; 0.1547 0.0000 -0.0642 | 0.070 | 0.000 | 0.070 | 0.000 | 0.000 | 0.000 | 0.047 |
| 192.7 | A | 0.0000 -0.1800 0.0000 | 0.000 | 0.075 | 0.000 | 0.000 | 0.000 | 0.000 | 0.025 |
| 193.8 | E | -0.1182 0.0000 -0.0273; -0.0273 0.0000 0.1182 | 0.034 | 0.000 | 0.034 | 0.000 | 0.000 | 0.000 | 0.023 |
| 200.9 | A | 0.0000 0.0468 0.0000 | 0.000 | 0.005 | 0.000 | 0.000 | 0.000 | 0.000 | 0.002 |
| 208.8 | E | 0.1136 0.0000 0.1508; -0.1508 0.0000 0.1136 | 0.071 | 0.000 | 0.071 | 0.000 | 0.000 | 0.000 | 0.047 |
| 228.4 | A | 0.0000 0.3531 0.0000 | 0.000 | 0.207 | 0.000 | 0.000 | 0.000 | 0.000 | 0.069 |
| 228.9 | E | 0.1073 0.0000 -0.2181; 0.2181 0.0000 0.1073 | 0.098 | 0.000 | 0.098 | 0.000 | 0.000 | 0.000 | 0.065 |
| 242.1 | A | 0.0000 0.1132 0.0000 | 0.000 | 0.019 | 0.000 | 0.000 | 0.000 | 0.000 | 0.006 |
| 253.7 | E | 0.0037 0.0000 -0.1407; -0.1407 0.0000 -0.0037 | 0.027 | 0.000 | 0.027 | 0.000 | 0.000 | 0.000 | 0.018 |
| 268.4 | A | 0.0000 -0.2789 0.0000 | 0.000 | 0.093 | 0.000 | 0.000 | 0.000 | 0.000 | 0.031 |
| 285.2 | E | 0.1057 0.0000 -0.0896; -0.0896 0.0000 -0.1057 | 0.020 | 0.000 | 0.020 | 0.000 | 0.000 | 0.000 | 0.014 |
| 293.8 | A | 0.0000 -0.1029 0.0000 | 0.000 | 0.011 | 0.000 | 0.000 | 0.000 | 0.000 | 0.004 |
| 304.5 | E | -0.1166 0.0000 -0.0323; -0.0323 0.0000 0.1166 | 0.014 | 0.000 | 0.014 | 0.000 | 0.000 | 0.000 | 0.009 |
| 324.1 | E | -0.1536 0.0000 -0.0779; -0.0779 0.0000 0.1536 | 0.024 | 0.000 | 0.024 | 0.000 | 0.000 | 0.000 | 0.016 |
| 331.6 | E | -0.0055 0.0000 -0.0400; 0.0400 0.0000 -0.0055 | 0.001 | 0.000 | 0.001 | 0.000 | 0.000 | 0.000 | 0.001 |
| 341.8 | A | 0.0000 0.4375 0.0000 | 0.000 | 0.142 | 0.000 | 0.000 | 0.000 | 0.000 | 0.047 |
| 361.3 | E | -0.1704 0.0000 0.3474; -0.3474 0.0000 -0.1704 | 0.099 | 0.000 | 0.099 | 0.000 | 0.000 | 0.000 | 0.066 |
| 365.5 | A | 0.0000 -0.1067 0.0000 | 0.000 | 0.007 | 0.000 | 0.000 | 0.000 | 0.000 | 0.002 |
| 377.5 | A | 0.0000 0.0682 0.0000 | 0.000 | 0.003 | 0.000 | 0.000 | 0.000 | 0.000 | 0.001 |
| 390.9 | E | -0.1765 0.0000 0.1327; 0.1327 0.0000 0.1765 | 0.028 | 0.000 | 0.028 | 0.000 | 0.000 | 0.000 | 0.018 |
| 399.2 | A | 0.0000 0.1133 0.0000 | 0.000 | 0.007 | 0.000 | 0.000 | 0.000 | 0.000 | 0.002 |
| 410.5 | E | -0.4616 0.0000 -0.4197; 0.4197 0.0000 -0.4616 | 0.200 | 0.000 | 0.200 | 0.000 | 0.000 | 0.000 | 0.133 |
| 414.4 | A | 0.0000 0.8834 0.0000 | 0.000 | 0.393 | 0.000 | 0.000 | 0.000 | 0.000 | 0.131 |
| 428.5 | E | -0.1353 0.0000 -0.4582; -0.4582 0.0000 0.1353 | 0.108 | 0.000 | 0.108 | 0.000 | 0.000 | 0.000 | 0.072 |
| 430.1 | A | 0.0000 0.0094 0.0000 | 0.000 | 0.000 | 0.000 | 0.000 | 0.000 | 0.000 | 0.000 |
| 460.8 | E | 0.0974 0.0000 -0.6141; -0.6141 0.0000 -0.0974 | 0.158 | 0.000 | 0.158 | 0.000 | 0.000 | 0.000 | 0.105 |
| 478.4 | A | 0.0000 0.2764 0.0000 | 0.000 | 0.029 | 0.000 | 0.000 | 0.000 | 0.000 | 0.010 |
| 497.7 | A | 0.0000 -0.0693 0.0000 | 0.000 | 0.002 | 0.000 | 0.000 | 0.000 | 0.000 | 0.001 |
| 619.9 | E | -1.2276 0.0000 0.6394; 0.6394 0.0000 1.2276 | 0.432 | 0.000 | 0.432 | 0.000 | 0.000 | 0.000 | 0.288 |
| 631.2 | A | 0.0000 0.1859 0.0000 | 0.000 | 0.008 | 0.000 | 0.000 | 0.000 | 0.000 | 0.003 |
| 636.5 | E | 0.4119 0.0000 0.1974; 0.1974 0.0000 -0.4119 | 0.045 | 0.000 | 0.045 | 0.000 | 0.000 | 0.000 | 0.030 |
| 681.4 | A | 0.0000 -0.2120 0.0000 | 0.000 | 0.008 | 0.000 | 0.000 | 0.000 | 0.000 | 0.003 |
| 682.2 | A | 0.0000 -2.5083 0.0000 | 0.000 | 1.170 | 0.000 | 0.000 | 0.000 | 0.000 | 0.390 |
| 683.1 | E | -0.6260 0.0000 0.9049; 0.9049 0.0000 0.6260 | 0.225 | 0.000 | 0.225 | 0.000 | 0.000 | 0.000 | 0.150 |
| 690.0 | E | 0.2578 0.0000 -0.0355; 0.0355 0.0000 0.2578 | 0.012 | 0.000 | 0.012 | 0.000 | 0.000 | 0.000 | 0.008 |
| 712.8 | A | 0.0000 -1.9105 0.0000 | 0.000 | 0.622 | 0.000 | 0.000 | 0.000 | 0.000 | 0.207 |
| 722.0 | A | 0.0000 1.2469 0.0000 | 0.000 | 0.258 | 0.000 | 0.000 | 0.000 | 0.000 | 0.086 |
| 736.7 | E | 0.0004 0.0000 1.7367; -1.7367 0.0000 0.0004 | 0.481 | 0.000 | 0.481 | 0.000 | 0.000 | 0.000 | 0.321 |
| 755.5 | E | -1.1067 0.0000 0.0888; 0.0888 0.0000 1.1067 | 0.187 | 0.000 | 0.187 | 0.000 | 0.000 | 0.000 | 0.125 |
| 784.9 | A | 0.0000 -1.1119 0.0000 | 0.000 | 0.174 | 0.000 | 0.000 | 0.000 | 0.000 | 0.058 |
| 789.4 | E | 0.4301 0.0000 -0.5775; 0.5775 0.0000 0.4301 | 0.072 | 0.000 | 0.072 | 0.000 | 0.000 | 0.000 | 0.048 |
| 844.7 | E | -0.0150 0.0000 1.0005; -1.0005 0.0000 -0.0150 | 0.121 | 0.000 | 0.121 | 0.000 | 0.000 | 0.000 | 0.081 |
| 855.9 | A | 0.0000 0.0103 0.0000 | 0.000 | 0.000 | 0.000 | 0.000 | 0.000 | 0.000 | 0.000 |
| 893.6 | E | -1.5098 0.0000 -0.0166; 0.0166 0.0000 -1.5098 | 0.247 | 0.000 | 0.247 | 0.000 | 0.000 | 0.000 | 0.165 |
| 903.4 | A | 0.0000 -0.3506 0.0000 | 0.000 | 0.013 | 0.000 | 0.000 | 0.000 | 0.000 | 0.004 |
| 960.5 | A | 0.0000 0.9192 0.0000 | 0.000 | 0.079 | 0.000 | 0.000 | 0.000 | 0.000 | 0.026 |
| 982.9 | E | 0.5516 0.0000 0.6178; -0.6178 0.0000 0.5516 | 0.061 | 0.000 | 0.061 | 0.000 | 0.000 | 0.000 | 0.041 |
| 1029.4 | A | 0.0000 -0.2041 0.0000 | 0.000 | 0.003 | 0.000 | 0.000 | 0.000 | 0.000 | 0.001 |
| 1031.2 | E | 0.8794 0.0000 0.8840; 0.8840 0.0000 -0.8794 | 0.127 | 0.000 | 0.127 | 0.000 | 0.000 | 0.000 | 0.084 |

With ε∞, the static permittivity is:

```
7.363  0.000  0.000
0.000  7.715  0.000
0.000  0.000  7.363
```

Its principal values are 7.36, 7.36 and 7.71, with a mean of 7.48, of which the lattice gives 49%. It is the value at fixed cell shape, harmonic and at 0 K.

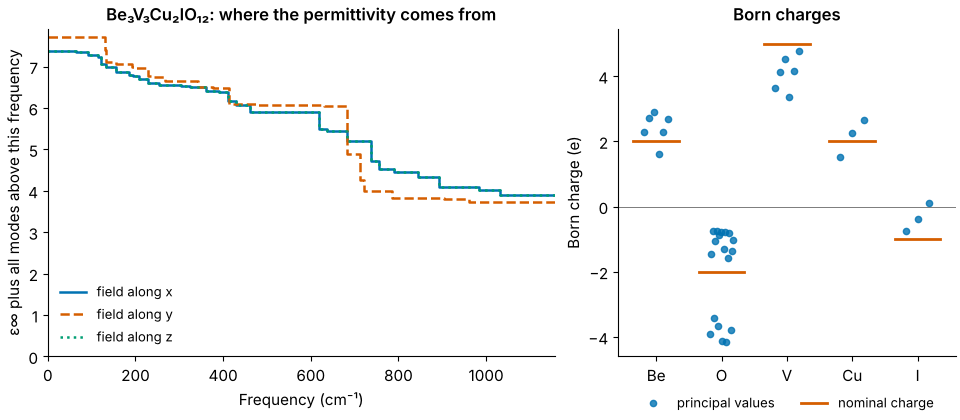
Left: the diagonal entries of the permittivity of polymorph S1 of Be3V3Cu2IO12, as ε∞ plus what each real polar mode adds, summed from the highest mode down, so that they reach the static values at zero frequency. Right: the three principal values of the Born charge of each site, by element.

## Longitudinal modes

A long longitudinal wave of polarisation carries its own field, which stiffens it. For a wave along the unit vector q, the dynamical matrix gains 4π(e²/4πε₀) (q·p)(q·p)′/(V q·ε∞·q) between any two polar modes. The table has the polar modes' frequencies in cm⁻¹, in order, without that field and for waves along each axis. A row needn't be one mode throughout, since the field mixes them.

| No field | q along x | q along y | q along z |
| --- | --- | --- | --- |
| 65.2 | 65.2 | 65.2 | 65.2 |
| 65.2 | 65.3 | 65.2 | 65.3 |
| 74.7 | 74.7 | 74.7 | 74.7 |
| 74.7 | 74.7 | 74.7 | 74.7 |
| 83.5 | 83.5 | 83.5 | 83.5 |
| 91.5 | 91.5 | 91.5 | 91.5 |
| 91.5 | 91.9 | 91.5 | 91.9 |
| 93.0 | 93.0 | 93.1 | 93.0 |
| 114.2 | 114.2 | 114.2 | 114.2 |
| 114.2 | 114.6 | 114.2 | 114.6 |
| 120.7 | 120.7 | 120.7 | 120.7 |
| 120.7 | 121.9 | 120.7 | 121.9 |
| 130.4 | 130.4 | 131.5 | 130.4 |
| 133.3 | 133.3 | 133.3 | 133.3 |
| 133.3 | 133.9 | 133.3 | 133.9 |
| 133.9 | 134.1 | 137.8 | 134.1 |
| 154.8 | 154.8 | 154.8 | 154.8 |
| 154.8 | 155.8 | 154.8 | 155.8 |
| 155.8 | 156.2 | 156.4 | 156.2 |
| 186.2 | 186.2 | 186.2 | 186.2 |
| 186.2 | 187.1 | 186.2 | 187.1 |
| 192.7 | 192.7 | 193.7 | 192.7 |
| 193.8 | 193.8 | 193.8 | 193.8 |
| 193.8 | 194.3 | 193.8 | 194.3 |
| 200.9 | 200.9 | 201.0 | 200.9 |
| 208.8 | 208.8 | 208.8 | 208.8 |
| 208.8 | 209.9 | 208.8 | 209.9 |
| 228.4 | 228.4 | 228.9 | 228.4 |
| 228.9 | 228.9 | 228.9 | 228.9 |
| 228.9 | 230.6 | 231.6 | 230.6 |
| 242.1 | 242.1 | 242.5 | 242.1 |
| 253.7 | 253.7 | 253.7 | 253.7 |
| 253.7 | 254.2 | 253.7 | 254.2 |
| 268.4 | 268.4 | 270.2 | 268.4 |
| 285.2 | 285.2 | 285.2 | 285.2 |
| 285.2 | 285.6 | 285.2 | 285.6 |
| 293.8 | 293.8 | 294.1 | 293.8 |
| 304.5 | 304.5 | 304.5 | 304.5 |
| 304.5 | 304.8 | 304.5 | 304.8 |
| 324.1 | 324.1 | 324.1 | 324.1 |
| 324.1 | 324.6 | 324.1 | 324.6 |
| 331.6 | 331.6 | 331.6 | 331.6 |
| 331.6 | 331.6 | 331.6 | 331.6 |
| 341.8 | 341.8 | 344.9 | 341.8 |
| 361.3 | 361.3 | 361.3 | 361.3 |
| 361.3 | 363.5 | 361.3 | 363.5 |
| 365.5 | 365.5 | 365.7 | 365.5 |
| 377.5 | 377.5 | 377.6 | 377.5 |
| 390.9 | 390.9 | 390.9 | 390.9 |
| 390.9 | 391.5 | 390.9 | 391.5 |
| 399.2 | 399.2 | 399.4 | 399.2 |
| 410.5 | 410.5 | 410.5 | 410.5 |
| 410.5 | 414.4 | 410.5 | 414.4 |
| 414.4 | 415.2 | 425.9 | 415.2 |
| 428.5 | 428.5 | 428.5 | 428.5 |
| 428.5 | 430.1 | 428.5 | 430.1 |
| 430.1 | 432.4 | 430.1 | 432.4 |
| 460.8 | 460.8 | 460.8 | 460.8 |
| 460.8 | 467.0 | 460.8 | 467.0 |
| 478.4 | 478.4 | 479.4 | 478.4 |
| 497.7 | 497.7 | 497.7 | 497.7 |
| 619.9 | 619.9 | 619.9 | 619.9 |
| 619.9 | 631.2 | 619.9 | 631.2 |
| 631.2 | 631.4 | 631.4 | 631.4 |
| 636.5 | 636.5 | 636.5 | 636.5 |
| 636.5 | 641.1 | 636.5 | 641.1 |
| 681.4 | 681.4 | 681.4 | 681.4 |
| 682.2 | 682.2 | 683.1 | 682.2 |
| 683.1 | 683.1 | 683.1 | 683.1 |
| 683.1 | 689.1 | 690.0 | 689.1 |
| 690.0 | 690.0 | 690.0 | 690.0 |
| 690.0 | 693.4 | 698.6 | 693.4 |
| 712.8 | 712.8 | 719.6 | 712.8 |
| 722.0 | 722.0 | 736.7 | 722.0 |
| 736.7 | 736.7 | 736.7 | 736.7 |
| 736.7 | 748.8 | 755.5 | 748.8 |
| 755.5 | 755.5 | 755.5 | 755.5 |
| 755.5 | 779.0 | 773.0 | 779.0 |
| 784.9 | 784.9 | 789.4 | 784.9 |
| 789.4 | 789.4 | 789.4 | 789.4 |
| 789.4 | 805.8 | 844.7 | 805.8 |
| 844.7 | 844.7 | 844.7 | 844.7 |
| 844.7 | 855.9 | 855.9 | 855.9 |
| 855.9 | 857.2 | 877.6 | 857.2 |
| 893.6 | 893.6 | 893.6 | 893.6 |
| 893.6 | 903.4 | 893.6 | 903.4 |
| 903.4 | 935.3 | 910.1 | 935.3 |
| 960.5 | 960.5 | 982.9 | 960.5 |
| 982.9 | 982.9 | 982.9 | 982.9 |
| 982.9 | 994.0 | 990.8 | 994.0 |
| 1029.4 | 1029.4 | 1031.1 | 1029.4 |
| 1031.2 | 1031.2 | 1031.2 | 1031.2 |
| 1031.2 | 1071.7 | 1031.2 | 1071.7 |

The Lyddane–Sachs–Teller relation checks the bookkeeping: the product of the squared frequencies with the field, over that without it, has to equal ε(0)/ε∞ along q. Along x the product is 1.886, and 7.363/3.904 = 1.886. Along y the product is 2.070, and 7.715/3.727 = 2.070. Along z the product is 1.886, and 7.363/3.904 = 1.886.

Over all directions the highest polar vibration reaches 1072 cm⁻¹, against 1031 without the field.

## Error bars

The response was calculated again on the same structure on a mesh of 4×4×3, to see how much rests on the k-points. That run printed:

```
  ε∞ (high-frequency dielectric tensor):
        3.903947    -0.000000     0.000000
        0.000000     3.728484    -0.000000
       -0.000000    -0.000000     3.903947
  Born effective charges Z* (e; rows j = field, columns β = displacement):
    site 0:
         2.60476   -0.26586    0.30827
        -0.18664    2.47905   -0.00561
        -0.26901   -0.22052    2.83273
    site 1:
         2.60476    0.26586    0.30827
         0.18664    2.47905    0.00561
        -0.26901    0.22052    2.83273
    site 2:
         2.27790   -0.00000   -0.57968
         0.00000    2.68710    0.00000
         0.47056    0.00000    1.60368
    site 3:
         2.83273   -0.22052    0.26901
        -0.00561    2.47905    0.18664
        -0.30827    0.26586    2.60475
    site 4:
         2.83273    0.22052    0.26901
         0.00561    2.47905   -0.18664
        -0.30827   -0.26586    2.60475
    site 5:
         1.60368   -0.00000   -0.47056
         0.00000    2.68710    0.00000
         0.57968    0.00000    2.27790
    site 6:
        -2.26698    1.45271   -0.41033
         1.42160   -2.33762    0.12495
        -0.90731    0.44702   -1.50555
    site 7:
        -2.26698   -1.45271   -0.41033
        -1.42160   -2.33762   -0.12495
        -0.90731   -0.44702   -1.50555
    site 8:
        -1.82074    1.18085    0.56244
         1.00883   -2.02183   -0.88277
         0.47623   -0.64293   -1.38597
    site 9:
        -1.82074   -1.18085    0.56244
        -1.00883   -2.02183    0.88277
         0.47623    0.64293   -1.38597
    site 10:
        -2.88567   -0.15940    1.14429
        -0.03637   -0.79457    0.04821
         1.34921    0.03435   -1.63392
    site 11:
        -2.88567    0.15940    1.14429
         0.03637   -0.79457   -0.04821
         1.34921   -0.03435   -1.63392
    site 12:
        -1.37974    0.15424   -0.83228
         0.05117   -0.96999   -0.55026
        -0.68391   -0.34675   -3.85244
    site 13:
        -1.37974   -0.15424   -0.83228
        -0.05117   -0.96999    0.55026
        -0.68391    0.34675   -3.85244
    site 14:
        -1.78512   -0.98962    0.84071
        -1.06176   -1.96499    0.81590
         1.19098    0.80763   -2.79459
    site 15:
        -1.78512    0.98962    0.84071
         1.06176   -1.96499   -0.81590
         1.19098   -0.80763   -2.79459
    site 16:
        -1.47067   -0.29695    0.22039
        -0.68909   -3.63913    0.26810
        -0.04515    0.24016   -1.05186
    site 17:
        -1.47067    0.29695    0.22039
         0.68909   -3.63913   -0.26810
        -0.04515   -0.24016   -1.05186
    site 18:
        -1.50555   -0.44702    0.90731
        -0.12495   -2.33762    1.42160
         0.41033    1.45271   -2.26698
    site 19:
        -1.50555    0.44702    0.90731
         0.12495   -2.33762   -1.42160
         0.41033   -1.45271   -2.26698
    site 20:
        -1.38597   -0.64293   -0.47623
        -0.88277   -2.02183   -1.00883
        -0.56244   -1.18085   -1.82074
    site 21:
        -1.38597    0.64293   -0.47623
         0.88277   -2.02183    1.00883
        -0.56244    1.18085   -1.82074
    site 22:
        -1.63392   -0.03435   -1.34921
        -0.04821   -0.79457   -0.03637
        -1.14429   -0.15940   -2.88567
    site 23:
        -1.63392    0.03435   -1.34921
         0.04821   -0.79457    0.03637
        -1.14429    0.15940   -2.88567
    site 24:
        -3.85243   -0.34675    0.68391
        -0.55026   -0.96999   -0.05117
         0.83228   -0.15424   -1.37974
    site 25:
        -3.85243    0.34675    0.68391
         0.55026   -0.96999    0.05117
         0.83228    0.15424   -1.37974
    site 26:
        -2.79459   -0.80763   -1.19098
        -0.81590   -1.96499   -1.06177
        -0.84071   -0.98962   -1.78512
    site 27:
        -2.79459    0.80763   -1.19098
         0.81590   -1.96499    1.06177
        -0.84071    0.98962   -1.78512
    site 28:
        -1.05186    0.24016    0.04515
         0.26810   -3.63914    0.68909
        -0.22039    0.29695   -1.47067
    site 29:
        -1.05186   -0.24016    0.04515
        -0.26810   -3.63914   -0.68909
        -0.22039   -0.29695   -1.47067
    site 30:
         4.32190   -0.50477   -0.20682
         0.20475    4.16454   -0.09375
        -0.03746    0.67185    3.80330
    site 31:
         4.32190    0.50477   -0.20682
        -0.20475    4.16454    0.09375
        -0.03746   -0.67185    3.80330
    site 32:
         4.64122    0.00000    0.22732
         0.00000    4.14246    0.00000
         0.55846    0.00000    3.49404
    site 33:
         3.80330    0.67185    0.03746
        -0.09375    4.16453   -0.20475
         0.20682    0.50477    4.32190
    site 34:
         3.80330   -0.67185    0.03746
         0.09375    4.16453    0.20475
         0.20682   -0.50477    4.32190
    site 35:
         3.49404   -0.00000   -0.55846
        -0.00000    4.14246    0.00000
        -0.22732    0.00000    4.64122
    site 36:
         2.18109   -0.26160   -0.30626
        -0.29952    1.85643   -0.42875
        -0.41018   -0.09031    2.40242
    site 37:
         2.18109    0.26160   -0.30626
         0.29952    1.85643    0.42875
        -0.41018    0.09031    2.40242
    site 38:
         2.40242    0.09031    0.41018
         0.42875    1.85643   -0.29952
         0.30626   -0.26160    2.18109
    site 39:
         2.40242   -0.09031    0.41018
        -0.42875    1.85643    0.29952
         0.30626    0.26160    2.18109
    site 40:
        -0.65724   -0.00000   -0.25607
        -0.00000   -0.37334   -0.00000
        -0.32343   -0.00000    0.01449
    site 41:
         0.01449    0.00000    0.32343
         0.00000   -0.37334   -0.00000
         0.25606   -0.00000   -0.65724
  Z* charge neutrality: 5.615e-5 e pre-enforcement
```

Its mean ε∞ is 3.8455, and its Born charges differ from the first run's by at most 0.001 e.

The mean of ε∞ is 3.84 ± 0.01. Worked out again, it changes by 0.001 with the field's response from the other k-mesh.

The mean static permittivity is 7.48 ± 0.01. Worked out again, it changes by 0.007 with every frequency raised by 0.06%, as the tests moved the first frozen mode, with its noise added in quadrature; by 0.001 with the field's response from the other k-mesh. In quadrature those give 0.007.

The error bars are numerical, and rounded up. They leave out the functional's own error, which is usually the larger, and all effects of temperature.

```
Our DFT code, HSE06 with spin, ε∞ and the Born charges: 42 atoms (P4_2 at rest), 3×3×2 k-points, 500 eV, 3.2 min on one NVIDIA GB200 GPU
Our DFT code, HSE06 with spin, ε∞ and the Born charges on the finer mesh: 42 atoms (P4_2 at rest), 4×4×3 k-points, 500 eV, 7.7 min on one NVIDIA GB200 GPU
```

## Limits

The static value is harmonic, at 0 K and fixed cell shape, and leaves out any conduction by ions or electrons.
